# Isotope shifts of the vibrations: Na3Li3In3Ga3Cu4C4, polymorph S1

The nominal charges in Na3Li3In3Ga3Cu4C4 are Na +1, Li +1, In +1, Ga +1, Cu +1 and C -4.

The modes are from r²SCAN+rVV10, in our DFT code. The log of the vibrations tells of the occupations.

Changing an isotope changes the masses and leaves the force constants alone, so the shifts show which atoms each line belongs to. The dynamical matrix was built again from the force constants that were calculated for the vibrations at Γ, with each of the elements below in turn given another mass, and modes were paired by the overlap of their eigenvectors. A star marks a pair whose squared overlap is under 0.7, where the new mass mixes neighbouring modes and the shift means little. The masses are physical constants.

| Element | Usual mass (amu) | Substituted mass (amu) |
| --- | --- | --- |
| Li | 6.940 | 6.015 |
| C | 12.011 | 13.003 |
| Cu | 63.546 | 64.928 |
| Ga | 69.723 | 70.925 |

| cm⁻¹ | Symmetry | Li's share (%), and shift with ⁶Li (cm⁻¹) | C's share (%), and shift with ¹³C (cm⁻¹) | Cu's share (%), and shift with ⁶⁵Cu (cm⁻¹) | Ga's share (%), and shift with ⁷¹Ga (cm⁻¹) |
| --- | --- | --- | --- | --- | --- |
| 26.5 | A | 0, 0.01 | 0, 0.00 | 41, -0.12 | 34, -0.08 |
| 27.9 | A | 0, 0.00 | 0, -0.01 | 21, -0.06 | 19, -0.05 |
| 33.9 | A | 0, 0.01 | 1, -0.01 | 16, -0.06 | 18, -0.05 |
| 35.8 | A | 1, 0.03 | 2, -0.02 | 13, -0.05 | 35, -0.11 |
| 39.0 | A | 1, 0.02 | 1, -0.02 | 14, -0.06 | 12, -0.04 |
| 40.7 | A | 4, 0.11 | 11, -0.20 | 28, -0.12 | 18, -0.06 |
| 44.9 | A | 3, 0.09 | 9, -0.16 | 30, -0.14 | 18, -0.07 |
| 46.6 | A | 5, 0.15 | 13, -0.25 | 18, -0.09 | 23, -0.09 |
| 48.0 | A | 4, 0.12 | 9, -0.16 | 20, -0.10 | 35, -0.14 |
| 51.7 | A | 1, 0.02 | 1, -0.03 | 13, -0.07 | 15, -0.07 |
| 52.6 | A | 3, 0.12 | 8, -0.17 | 11, -0.06 | 26, -0.12 |
| 55.1 | A | 3, 0.10 | 8, -0.17 | 18, -0.11 | 30, -0.14 |
| 58.4 | A | 1, 0.05 | 2, -0.04 | 36, -0.23 | 16, -0.08 |
| 61.0 | A | 2, 0.09 | 7, -0.17 | 9, -0.06 | 30, -0.16 |
| 61.6 | A | 1, 0.03 | 2, -0.04 | 19, -0.13 | 16, -0.08 |
| 65.8 | A | 1, 0.06 | 2, -0.04 | 11, -0.08 | 28, -0.16 |
| 68.4 | A | 1, 0.05 | 2, -0.06 | 17, -0.13 | 31, -0.19 |
| 68.8 | A | 4, 0.16 | 2, -0.05 | 29, -0.22 | 25, -0.15 |
| 69.5 | A | 3, 0.14 | 2, -0.07 | 20, -0.15 | 30, -0.17 |
| 71.5 | A | 1, 0.06 | 1, -0.03 | 37, -0.29 | 23, -0.14 |
| 72.9 | A | 1, 0.06 | 3, -0.08 | 21, -0.17 | 19, -0.12 |
| 75.0 | A | 1, 0.04 | 1, -0.02 | 35, -0.29 | 17, -0.11 |
| 77.2 | A | 2, 0.11 | 7, -0.26 | 11, -0.09 | 22, -0.16 |
| 77.6 | A | 2, 0.09 | 5, -0.13 | 17, -0.14 | 26, -0.16 |
| 79.8 | A | 2, 0.09 | 5, -0.17 | 18, -0.16 | 21, -0.15 |
| 80.9 | A | 4, 0.21 | 10, -0.33 | 15, -0.13 | 14, -0.10 |
| 82.6 | A | 3, 0.13 | 5, -0.18 | 25, -0.22 | 15, -0.13 |
| 83.0 | A | 1, 0.06 | 3, -0.08 | 30, -0.26 | 32, -0.20 |
| 83.7 | A | 2, 0.12 | 5, -0.19 | 19, -0.17 | 24, -0.18 |
| 85.6 | A | 3, 0.16 | 6, -0.20 | 25, -0.24 | 19, -0.14 |
| 86.9 | A | 2, 0.13 | 6, -0.21 | 15, -0.13 | 16, -0.12 |
| 89.7 | A | 2, 0.13 | 6, -0.24 | 13, -0.12 | 11, -0.09 |
| 90.2 | A | 3, 0.18 | 5, -0.20 | 18, -0.18 | 16, -0.13 |
| 91.2 | A | 2, 0.13 | 4, -0.15 | 11, -0.11 | 20, -0.16 |
| 92.2 | A | 3, 0.22 | 8, -0.28 | 18, -0.18 | 27, -0.22 |
| 92.9 | A | 1, 0.08 | 1, -0.04 | 25, -0.26 | 22, -0.17 |
| 95.0 | A | 3, 0.17 | 6, -0.26 | 9, -0.10 | 19, -0.15 |
| 95.5 | A | 2, 0.13 | 5, -0.19 | 11, -0.11 | 17, -0.14 |
| 98.9 | A | 2, 0.10 | 7, -0.30 | 21, -0.23 | 18, -0.15 |
| 99.4 | A | 2, 0.12 | 3, -0.13 | 28, -0.31 | 19, -0.17 |
| 101.4 | A | 3, 0.21 | 10, -0.43 | 8, -0.09 | 19, -0.17 |
| 102.2 | A | 1, 0.08 | 3, -0.11 | 26, -0.29 | 30, -0.27 |
| 103.2 | A | 1, 0.08 | 2, -0.04 | 41, -0.46 | 19, -0.18 |
| 103.5 | A | 3, 0.18 | 9, -0.50* | 16, -0.17 | 26, -0.23 |
| 104.4 | A | 2, 0.17 | 4, -0.15 | 24, -0.26 | 26, -0.23 |
| 106.4 | A | 2, 0.13 | 5, -0.24 | 17, -0.21 | 13, -0.12 |
| 107.4 | A | 4, 0.24 | 7, -0.64* | 25, -0.27 | 14, -0.12 |
| 108.1 | A | 8, 0.56 | 23, -0.62* | 15, -0.18 | 11, -0.10 |
| 110.4 | A | 2, 0.20 | 5, -0.19 | 43, -0.50 | 21, -0.19 |
| 110.9 | A | 2, 0.17 | 6, -0.28 | 20, -0.25 | 15, -0.14 |
| 112.5 | A | 1, 0.09 | 3, -0.14 | 37, -0.45 | 16, -0.16 |
| 114.6 | A | 1, 0.11 | 4, -0.18 | 25, -0.31 | 13, -0.12 |
| 115.3 | A | 3, 0.21 | 6, -0.28 | 16, -0.21 | 17, -0.17 |
| 117.9 | A | 3, 0.20* | 4, -0.25 | 39, -0.57 | 17, -0.17 |
| 118.1 | A | 1, 0.05* | 2, -0.08 | 39, -0.44 | 21, -0.21 |
| 118.6 | A | 2, 0.12 | 3, -0.14 | 36, -0.44 | 17, -0.17 |
| 119.7 | A | 2, 0.15 | 7, -0.33 | 21, -0.28 | 17, -0.18 |
| 121.8 | A | 3, 0.25 | 4, -0.23 | 17, -0.23 | 5, -0.05 |
| 123.1 | A | 1, 0.11 | 2, -0.10 | 28, -0.37 | 23, -0.25 |
| 124.2 | A | 3, 0.26 | 5, -0.34 | 30, -0.40 | 15, -0.15 |
| 124.8 | A | 5, 0.40 | 14, -0.67 | 14, -0.17 | 9, -0.10 |
| 126.6 | A | 2, 0.18 | 4, -0.21 | 29, -0.40 | 16, -0.17 |
| 128.1 | A | 2, 0.12 | 6, -0.37 | 21, -0.29 | 17, -0.19 |
| 128.4 | A | 3, 0.29 | 6, -0.28 | 34, -0.45 | 18, -0.19 |
| 130.8 | A | 3, 0.27 | 5, -0.31 | 31, -0.50 | 15, -0.17 |
| 131.3 | A | 2, 0.17 | 7, -0.35 | 18, -0.19 | 8, -0.08 |
| 134.0 | A | 1, 0.10 | 5, -0.35 | 48, -0.69 | 19, -0.23 |
| 135.0 | A | 2, 0.17 | 8, -0.52 | 20, -0.31 | 17, -0.20 |
| 135.7 | A | 2, 0.18 | 7, -0.40 | 32, -0.45 | 18, -0.19 |
| 136.3 | A | 10, 0.79 | 10, -0.50 | 15, -0.21 | 10, -0.12 |
| 138.0 | A | 4, 0.35 | 9, -0.48 | 16, -0.23 | 13, -0.16 |
| 139.6 | A | 2, 0.22 | 14, -0.78 | 14, -0.20 | 17, -0.20 |
| 141.5 | A | 2, 0.18 | 7, -0.32 | 41, -0.63 | 19, -0.24 |
| 142.0 | A | 2, 0.23 | 4, -0.21 | 35, -0.53 | 26, -0.30 |
| 144.8 | A | 4, 0.29 | 3, -0.19 | 33, -0.51 | 26, -0.32 |
| 147.6 | A | 2, 0.14 | 4, -0.25 | 41, -0.73 | 17, -0.21 |
| 148.2 | A | 8, 0.61 | 9, -0.61 | 20, -0.35 | 13, -0.17 |
| 149.1 | A | 2, 0.16 | 3, -0.21 | 47, -0.70 | 15, -0.19 |
| 150.0 | A | 3, 0.30 | 8, -0.47 | 25, -0.41 | 14, -0.17 |
| 151.0 | A | 1, 0.13 | 3, -0.16 | 30, -0.47 | 19, -0.24 |
| 151.7 | A | 10, 0.89 | 6, -0.39 | 31, -0.47 | 21, -0.27 |
| 153.7 | A | 4, 0.34 | 9, -0.57 | 21, -0.32 | 12, -0.16 |
| 155.7 | A | 7, 0.60 | 15, -1.06 | 10, -0.20 | 6, -0.09 |
| 157.1 | A | 2, 0.16 | 6, -0.52 | 40, -0.71 | 23, -0.31 |
| 157.7 | A | 9, 0.65 | 10, -0.62 | 23, -0.33 | 16, -0.21 |
| 159.3 | A | 20, 2.00 | 12, -0.79 | 12, -0.20 | 18, -0.25 |
| 160.3 | A | 2, 0.14 | 2, -0.12 | 40, -0.68 | 27, -0.39 |
| 161.3 | A | 15, 1.70 | 10, -0.57 | 20, -0.32 | 19, -0.24 |
| 163.8 | A | 7, 0.75 | 7, -0.51 | 27, -0.47 | 26, -0.37 |
| 165.3 | A | 4, 0.51 | 13, -1.49* | 29, -0.54 | 16, -0.24 |
| 166.6 | A | 8, 1.06 | 22, -0.86* | 13, -0.26 | 14, -0.19 |
| 168.0 | A | 1, 0.12 | 6, -0.10 | 49, -0.85 | 24, -0.34 |
| 168.5 | A | 18, 2.92* | 16, -1.40* | 16, -0.33 | 11, -0.18 |
| 169.7 | A | 8, 0.31* | 8, -0.42 | 29, -0.50 | 27, -0.37 |
| 171.7 | A | 1, 0.15 | 1, -0.19 | 59, -1.06 | 24, -0.35 |
| 174.8 | A | 6, 0.59 | 18, -2.53* | 17, -0.50* | 22, -0.39 |
| 175.1 | A | 8, 0.72 | 19, -0.78* | 24, -0.38* | 20, -0.24 |
| 177.1 | A | 6, 0.74 | 25, -1.32* | 33, -0.55 | 8, -0.12 |
| 177.7 | A | 9, 0.92 | 8, -0.55 | 30, -0.56 | 15, -0.22 |
| 180.1 | A | 13, 1.24* | 28, -1.78 | 8, -0.15 | 4, -0.06 |
| 181.2 | A | 16, 2.43* | 19, -1.50 | 28, -0.56 | 9, -0.15 |
| 181.8 | A | 12, 0.96* | 13, -1.11 | 14, -0.33 | 11, -0.18 |
| 183.1 | A | 7, 1.23* | 8, -0.35 | 41, -0.73 | 31, -0.48 |
| 185.7 | A | 8, 1.39* | 10, -0.62 | 36, -0.70 | 29, -0.45 |
| 186.8 | A | 4, 1.05* | 9, -0.74 | 38, -0.76 | 35, -0.55 |
| 189.4 | A | 1, 0.13 | 4, -0.16 | 55, -1.10 | 31, -0.50 |
| 191.2 | A | 14, 2.13* | 17, -0.53 | 40, -0.85 | 15, -0.25 |
| 192.2 | A | 8, 0.68* | 48, -4.58* | 15, -0.37 | 7, -0.13 |
| 193.6 | A | 8, 1.21 | 7, -0.30 | 48, -0.81 | 25, -0.39 |
| 199.6 | A | 16, 2.29 | 48, -4.16 | 4, -0.02 | 6, -0.14 |
| 200.3 | A | 1, 0.03 | 3, -0.10 | 61, -1.40 | 26, -0.41 |
| 202.3 | A | 17, 2.40 | 33, -2.77 | 2, -0.04 | 5, -0.08 |
| 206.5 | A | 7, 0.82 | 34, -3.27 | 13, -0.35 | 13, -0.31 |
| 207.8 | A | 3, 0.26 | 8, 0.33* | 38, -0.85 | 42, -0.72 |
| 208.8 | A | 15, 2.13 | 35, -3.06* | 9, -0.18 | 10, -0.16 |
| 210.9 | A | 17, 3.13* | 36, -4.06* | 10, -0.40 | 18, -0.37 |
| 212.0 | A | 4, -0.06* | 11, -0.12* | 43, -0.77 | 31, -0.46 |
| 215.3 | A | 1, 0.36 | 5, 0.08 | 62, -1.47 | 27, -0.49 |
| 216.5 | A | 17, 2.32* | 44, -2.84* | 10, -0.22 | 12, -0.25 |
| 217.5 | A | 22, 2.85* | 56, -6.29* | 5, -0.10 | 5, -0.09 |
| 220.6 | A | 6, 1.71* | 21, -0.52* | 28, -0.67 | 33, -0.60 |
| 223.1 | A | 10, 1.29 | 47, -6.21* | 23, -0.71 | 11, -0.19 |
| 225.9 | A | 3, 0.78 | 13, -1.14* | 57, -1.24 | 22, -0.43 |
| 227.0 | A | 17, 1.78* | 40, -5.02* | 21, -0.54 | 16, -0.34 |
| 228.9 | A | 7, 1.84* | 47, -3.03* | 17, -0.38 | 16, -0.29 |
| 232.5 | A | 14, 1.76* | 49, -3.43* | 16, -0.35 | 7, -0.10 |
| 232.7 | A | 0, 0.01 | 1, -0.02 | 77, -1.96 | 19, -0.41 |
| 235.2 | A | 5, 0.81* | 8, 0.19* | 42, -0.97 | 40, -0.78 |
| 237.8 | A | 41, 6.54* | 41, -4.31 | 2, -0.04 | 5, -0.08 |
| 238.4 | A | 21, 3.25 | 55, -6.03* | 2, -0.05 | 5, -0.09 |
| 241.3 | A | 35, 7.64* | 46, -3.30 | 1, -0.03 | 2, -0.04 |
| 247.0 | A | 1, -0.13 | 1, -0.01 | 56, -1.47 | 40, -0.84 |
| 248.7 | A | 18, 3.57 | 70, -6.90 | 1, -0.02 | 2, -0.05 |
| 256.7 | A | 15, 2.84 | 77, -7.71 | 2, 0.09 | 1, -0.05 |
| 257.9 | A | 0, -0.04 | 2, -0.02 | 60, -1.78 | 37, -0.77 |
| 261.8 | A | 19, 4.06 | 70, -7.18 | 1, -0.18 | 2, -0.05 |
| 263.5 | A | 18, 3.87 | 67, -7.32 | 5, 0.05 | 3, -0.23* |
| 264.0 | A | 2, -0.16 | 7, 0.03 | 63, -1.81* | 27, -0.42* |
| 272.3 | A | 14, 3.02 | 75, -8.83 | 5, 0.26* | 4, -0.28 |
| 273.5 | A | 1, -0.15 | 7, -0.08 | 47, -1.76* | 43, -0.79 |
| 276.7 | A | 10, 1.66 | 88, -9.49 | 0, 0.00 | 0, 0.00 |
| 280.0 | A | 16, 3.25 | 75, -8.36 | 0, 0.00 | 0, -0.01 |
| 283.1 | A | 13, 2.41 | 81, -8.83 | 0, 0.00 | 0, 0.00 |
| 297.6 | A | 13, 2.30 | 84, -9.83 | 0, 0.00 | 0, 0.00 |
| 301.9 | A | 12, 1.81 | 82, -9.99 | 0, 0.00 | 0, -0.01 |
| 306.3 | A | 24, 4.71 | 70, -8.55 | 0, 0.00 | 0, 0.00 |
| 310.4 | A | 45, 9.23* | 52, -5.98 | 0, 0.00 | 1, -0.03 |
| 317.3 | A | 27, 7.97* | 70, -8.69 | 0, 0.00 | 0, -0.01 |
| 323.1 | A | 41, 7.01* | 57, -7.67 | 0, 0.00 | 0, 0.00 |
| 327.2 | A | 25, 6.79* | 66, -8.38 | 0, 0.00 | 0, 0.00 |
| 334.4 | A | 69, 18.10 | 30, -3.56 | 0, 0.00 | 0, 0.00 |
| 343.0 | A | 56, 15.02 | 42, -5.49 | 0, 0.00 | 0, 0.00 |
| 348.2 | A | 71, 20.56 | 27, -2.99 | 0, 0.00 | 0, 0.00 |
| 353.6 | A | 78, 20.99 | 21, -2.65 | 0, 0.00 | 0, 0.00 |
| 359.2 | A | 68, 18.67 | 30, -4.10 | 0, 0.00 | 0, 0.00 |
| 365.1 | A | 82, 22.29 | 16, -2.32 | 0, 0.00 | 0, 0.00 |
| 368.0 | A | 81, 22.41 | 16, -2.24 | 0, 0.00 | 0, 0.00 |
| 371.8 | A | 81, 23.33 | 17, -2.12 | 0, 0.00 | 0, 0.00 |
| 382.7 | A | 80, 23.61 | 18, -2.45 | 0, 0.00 | 0, 0.00 |
| 393.0 | A | 84, 24.80 | 14, -2.06 | 0, 0.00 | 0, 0.00 |
| 409.8 | A | 85, 25.86 | 14, -2.20 | 0, 0.00 | 0, 0.00 |
| 410.8 | A | 87, 26.75 | 12, -1.77 | 0, 0.00 | 0, 0.00 |
| 416.5 | A | 87, 27.34 | 11, -1.64 | 0, 0.00 | 0, 0.00 |
| 420.6 | A | 80, 25.28 | 19, -3.01 | 0, 0.00 | 0, 0.00 |
| 429.6 | A | 83, 27.01 | 15, -2.41 | 0, 0.00 | 0, 0.00 |
| 434.5 | A | 84, 27.45 | 15, -2.36 | 0, 0.00 | 0, 0.00 |
| 451.3 | A | 82, 27.67 | 17, -2.89 | 0, 0.00 | 0, 0.00 |
| 458.1 | A | 85, 28.97 | 13, -2.33 | 0, 0.00 | 0, 0.00 |
| 463.2 | A | 83, 29.50 | 16, -2.58 | 0, 0.00 | 0, 0.00 |
| 491.7 | A | 82, 30.16 | 17, -3.26 | 0, 0.00 | 0, 0.00 |
| 493.4 | A | 83, 31.04 | 17, -2.94 | 0, 0.00 | 0, 0.00 |
| 1880.6 | A | 0, 0.05 | 100, -73.16 | 0, 0.00 | 0, 0.00 |
| 1895.7 | A | 0, 0.04 | 100, -73.75 | 0, 0.00 | 0, 0.00 |
| 1910.4 | A | 0, 0.04 | 100, -74.32 | 0, 0.00 | 0, 0.00 |
| 1911.7 | A | 0, 0.07 | 100, -74.35 | 0, 0.00 | 0, 0.00 |
| 1911.9 | A | 0, 0.09 | 100, -74.36 | 0, 0.00 | 0, 0.00 |
| 1916.6 | A | 0, 0.04 | 100, -74.56 | 0, 0.00 | 0, 0.00 |

For a small change of mass, or a mode that the element dominates, and unless the mode mixes with a near one of its own symmetry, a shift is close to ω[√(1 − s(1 − m/m′)) − 1], where m and m′ are the two masses and s is the element's share of the kinetic energy. That is exact for a diatomic molecule, and for any mode to first order in the change of mass. For the mode at 1917 cm⁻¹ (A) with ¹³C that is 1916.6 × [√(1 − 1.000 × 0.0763) − 1] = -74.56 cm⁻¹, against -74.56 from the whole matrix. The shifts are harmonic, and leave out the change of volume and the disorder of a mixture of isotopes.

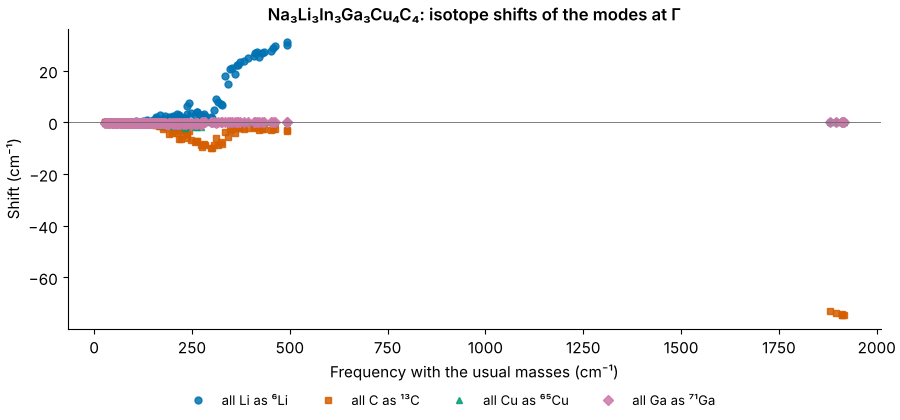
How far each real mode at Γ of polymorph S1 of Na3Li3In3Ga3Cu4C4 moves when all atoms of one element are given another isotope's mass.
